# Native point defects: SrNb5Pt3, polymorph F1

SrNb5Pt3 is treated as an alloy, with no charges.

## The set-up

The host is state F1-1, which belongs to polymorph F1. Its space group is P1, with 36 atoms in its smallest cell.

Each defect is put in a supercell of 72 atoms, whose edges are 9.28, 9.28 and 15.78 Å and whose angles are 81.5°, 90.3° and 92.2°. A defect lies 9.28 Å from its nearest image. The supercell's vectors are the rows (1, −1, 0), (1, 1, 0) and (0, 0, 1) in the small cell's. The cell is held at the perfect crystal's size and shape, as suits a dilute defect, and all the atoms move, with no symmetry imposed.

The energies are from VASP in r²SCAN+rVV10, with plane waves to 330 eV and lighter PAW datasets than the crystal's own relaxation had, as is usual for supercells. The supercell's k-mesh is 3×3×2, with a Gaussian smearing of 0.1 eV. The atoms are relaxed on it. A mesh with one more point along each axis then gives the energies that are used, and the difference measures their error. VASP's output for the small cell, with these settings, ended as follows.

```
       N       E                     dE             d eps       ncg     rms          rms(c)
...
DAV:   8    -0.118170138741E+04    0.86421E-01   -0.40239E-01 18801   0.299E+00    0.117E+00
DAV:   9    -0.118169948344E+04    0.19040E-02   -0.79027E-02 16947   0.116E+00    0.571E-01
DAV:  10    -0.118169888271E+04    0.60073E-03   -0.15866E-02 18396   0.530E-01    0.453E-01
DAV:  11    -0.118169914554E+04   -0.26282E-03   -0.41003E-03 19053   0.247E-01    0.249E-01
DAV:  12    -0.118169944630E+04   -0.30076E-03   -0.16484E-03 18972   0.180E-01    0.164E-01
DAV:  13    -0.118169935313E+04    0.93169E-04   -0.13404E-03 18765   0.168E-01    0.104E-01
DAV:  14    -0.118169931045E+04    0.42680E-04   -0.30887E-04 16785   0.761E-02    0.722E-02
DAV:  15    -0.118169931601E+04   -0.55629E-05   -0.42846E-05  9765   0.263E-02
   1 F= -.11816993E+04 E0= -.11816421E+04  d E =-.114410E+00

  free  energy   TOTEN  =     -1181.69931601 eV
  energy  without entropy=    -1181.58490558  energy(sigma->0) =    -1181.64211080
```

The perfect supercell's runs took 95 min of wall time on 16 CPU cores. VASP's last iterations for it, and its energy in eV, were these.

```
       N       E                     dE             d eps       ncg     rms          rms(c)
...
DAV:   6    -0.236337105346E+04   -0.11563E-02   -0.80387E-02 12552   0.695E-01    0.496E-01
DAV:   7    -0.236337146750E+04   -0.41404E-03   -0.20114E-02 13136   0.394E-01    0.491E-01
DAV:   8    -0.236337145824E+04    0.92571E-05   -0.53064E-03 12536   0.191E-01    0.295E-01
DAV:   9    -0.236337140181E+04    0.56433E-04   -0.32398E-03 11728   0.175E-01    0.123E-01
DAV:  10    -0.236337133163E+04    0.70183E-04   -0.15917E-03  9400   0.116E-01    0.876E-02
DAV:  11    -0.236337132386E+04    0.77692E-05   -0.24405E-04  5608   0.623E-02
   1 F= -.23633713E+04 E0= -.23632475E+04  d E =-.247570E+00

  free  energy   TOTEN  =     -2363.37132386 eV
  energy  without entropy=    -2363.12375400  energy(sigma->0) =    -2363.24753893
```

With the second sampling of k, which measures the error of the first, it gave this.

```
   1 F= -.23633142E+04 E0= -.23631817E+04  d E =-.265107E+00
```

With these settings the largest force in the small cell was 0.180 eV/Å, so its atoms were relaxed again, which left 0.064 eV/Å on a 5×5×2 mesh. All the work on the small cell took 20 min of wall time on 60 CPU cores. The perfect supercell's energy is −2363.2475 eV, or −32.8229 eV per atom, against −1181.6421/36 = −32.8234 from the small cell on that mesh. On the denser mesh the supercell's is −2363.1817 eV, which is the one that the defects are compared with. The runs have no spin.

A defect's formation energy is

E_f = E_defect − E_perfect − Σ n_i μ_i,

where n_i atoms of element i are added from a reservoir at the chemical potential μ_i. With no gap to speak of in these runs, the electrons screen any charge, so only neutral cells are needed.

## The chemical potentials

The potentials must add up to the crystal's energy, and mustn't be so high that another phase would grow instead. From the competing phases that the structure search had relaxed in its learned potential, those that bound this region were picked, with the pure elements, and calculated with the supercells' settings. Each takes the form that that potential puts lowest at 0 K, or a nearly equal one, so molecular elements are solids or lone molecules with no thermal energy. A phase whose cell had already been relaxed in DFT, for the crystal's stability, keeps that cell, and only its atoms move. A large or difficult phase's cell was relaxed in the machine-learned potential that the table names, and only its atoms in DFT.

VASP's last line for each phase is this, with the cell that it's for.

```
Nb6Pt2          1 F= -.25342116E+03 E0= -.25339316E+03  d E =-.559988E-01
Sr28Pt12        1 F= -.10573178E+04 E0= -.10572634E+04  d E =-.108924E+00
Nb1Pt1          1 F= -.77254874E+02 E0= -.77251493E+02  d E =-.676104E-02
Nb1             1 F= -.24538030E+02 E0= -.24533870E+02  d E =-.831998E-02
Sr1             1 F= -.14836119E+02 E0= -.14831799E+02  d E =-.864043E-02
Sr9Pt6          1 F= -.45339087E+03 E0= -.45337456E+03  d E =-.326119E-01
Pt1             1 F= -.51354631E+02 E0= -.51351042E+02  d E =-.717808E-02
```

A phase's energy is its E0 over its atoms, and its formation energy is that less the pure elements' in the same proportions. For the crystal that is −32.8234 − (0.1111 × (−14.8318) + 0.5556 × (−24.5339) + 0.3333 × (−51.3510)) = −0.428 eV per atom.

| Phase | Space group | Energy (eV/atom) | Formation energy (eV/atom) | In the learned potential | Source | Wall time |
|---|---|---|---|---|---|---|
| Nb₃Pt | Pm-3n | −31.6741 | −0.436 | −0.416 | DFT | 20 s on 16 CPU cores, with the cell held |
| Sr₇Pt₃ | Pnma | −26.4316 | −0.644 | −0.547 | DFT, in PET-MAD's cell | 12 min on 60 CPU cores, with the cell held |
| NbPt | P4/mmm | −38.6257 | −0.683 | −0.655 | DFT | 31 s on 16 CPU cores, with the cell held |
| Nb | Im-3m | −24.5339 | 0.000 | 0.000 | DFT | 1 min on 16 CPU cores, with the cell's relaxation |
| Sr | Fm-3m | −14.8318 | 0.000 | 0.000 | DFT | 1 min on 16 CPU cores, with the cell's relaxation |
| Sr₃Pt₂ | R-3 | −30.2250 | −0.785 | −0.661 | DFT | 2 min on 60 CPU cores, with the cell held |
| Pt | Fm-3m | −51.3510 | 0.000 | 0.000 | DFT | 20 s on 16 CPU cores, with the cell held |
| SrNb₅Pt₃ | P1 | −32.8234 | −0.428 |  | DFT |  |

With these settings the crystal lies 127 meV per atom above a mixture of Nb₃Pt, NbPt and Sr₃Pt₂, so no chemical potentials make it stable. A choice has to be made, and the one made here is to raise every other phase by those 127 meV per atom. The crystal then just touches that mixture, and the potentials can move only as far as the mixture's own can. This describes a metastable crystal that is kept from splitting, and a potential can exceed its pure element's by that much.

Writing Δμ for a potential less the pure element's, the crystal requires 0.1111 Δμ(Sr) + 0.5556 Δμ(Nb) + 0.3333 Δμ(Pt) = −0.428 eV. The region's corners are these, in eV.

| Δμ(Sr) | Δμ(Nb) | Δμ(Pt) | Phases that it touches |
|---|---|---|---|
| −0.40 | −0.06 | −1.05 | Nb₃Pt, NbPt, Sr₃Pt₂ |

So the neighbouring phases leave the potentials no room, and there is only one condition, fixed by those rival phases.

## Choosing each defect's site

The small cell has 36 distinct sites. Its vectors are (6.431, 0.000, 0.000), (0.000, 6.688, 0.000) and (1.607, 1.672, 15.604) Å.

| Site | Fractional coordinates | In the small cell | Nearest atom (Å) |
|---|---|---|---|
| Sr1 | 0.774 0.277 0.890 | 1 |  |
| Sr2 | 0.279 0.277 0.890 | 1 |  |
| Sr3 | 0.777 0.777 0.890 | 1 |  |
| Sr4 | 0.276 0.777 0.890 | 1 |  |
| Nb1 | 0.120 0.114 0.542 | 1 |  |
| Nb2 | 0.837 0.336 0.647 | 1 |  |
| Nb3 | 0.219 0.216 0.135 | 1 |  |
| Nb4 | 0.940 0.442 0.236 | 1 |  |
| Nb5 | 0.178 0.167 0.330 | 1 |  |
| Nb6 | 0.607 0.114 0.542 | 1 |  |
| Nb7 | 0.336 0.339 0.653 | 1 |  |
| Nb8 | 0.712 0.216 0.134 | 1 |  |
| Nb9 | 0.655 0.167 0.330 | 1 |  |
| Nb10 | 0.389 0.389 0.440 | 1 |  |
| Nb11 | 0.112 0.615 0.537 | 1 |  |
| Nb12 | 0.837 0.840 0.647 | 1 |  |
| Nb13 | 0.210 0.718 0.126 | 1 |  |
| Nb14 | 0.940 0.940 0.236 | 1 |  |
| Nb15 | 0.151 0.665 0.340 | 1 |  |
| Nb16 | 0.618 0.615 0.537 | 1 |  |
| Nb17 | 0.336 0.834 0.652 | 1 |  |
| Nb18 | 0.725 0.718 0.126 | 1 |  |
| Nb19 | 0.677 0.665 0.340 | 1 |  |
| Nb20 | 0.389 0.890 0.440 | 1 |  |
| Pt1 | 0.062 0.064 0.739 | 1 |  |
| Pt2 | 0.989 0.475 0.039 | 1 |  |
| Pt3 | 0.889 0.359 0.440 | 1 |  |
| Pt4 | 0.566 0.063 0.739 | 1 |  |
| Pt5 | 0.489 0.492 0.041 | 1 |  |
| Pt6 | 0.440 0.477 0.237 | 1 |  |
| Pt7 | 0.057 0.566 0.738 | 1 |  |
| Pt8 | 0.990 0.004 0.039 | 1 |  |
| Pt9 | 0.889 0.920 0.440 | 1 |  |
| Pt10 | 0.572 0.567 0.738 | 1 |  |
| Pt11 | 0.488 0.987 0.041 | 1 |  |
| Pt12 | 0.440 0.904 0.236 | 1 |  |

No interstitial was tried. Every vacancy and antisite was first relaxed, shaken and neutral, in the potential PET-MAD, with the far atoms held, and the lowest site of each kind went on to DFT. The table gives the energy that it returned for each, in eV, with a star where the relaxation hadn't ended. The perfect supercell's was −616.953.

| Defect | Sites | Chosen |
|---|---|---|
| Sr vacancy | Sr1 −613.910; Sr2 −613.930; Sr3 −614.041; Sr4 −614.057 | Sr4 |
| Sr-on-Nb antisite | Nb1 −605.180; Nb2 −606.306; Nb3 −606.981; Nb4 −604.762; Nb5 −605.992; Nb6 −605.169; Nb7 −606.103; Nb8 −606.987; Nb9 −605.977; Nb10 −604.778; Nb11 −605.495; Nb12 −606.284; Nb13 −606.850; Nb14 −604.759; Nb15 −605.899; Nb16 −605.481; Nb17 −606.073; Nb18 −606.872; Nb19 −605.897; Nb20 −604.780 | Nb8 |
| Sr-on-Pt antisite | Pt1 −608.745; Pt2 −608.263; Pt3 −607.184; Pt4 −608.611; Pt5 −608.619; Pt6 −607.237; Pt7 −608.689; Pt8 −608.295; Pt9 −607.189; Pt10 −608.553; Pt11 −608.645; Pt12 −607.225 | Pt1 |
| Nb vacancy | Nb1 −604.295; Nb2 −604.148; Nb3 −604.574; Nb4 −604.614; Nb5 −604.667; Nb6 −604.291; Nb7 −603.773; Nb8 −604.551; Nb9 −604.648; Nb10 −604.537; Nb11 −604.259; Nb12 −604.155; Nb13 −604.449; Nb14 −604.618; Nb15 −604.791; Nb16 −604.255; Nb17 −603.777; Nb18 −604.430; Nb19 −604.782; Nb20 −604.524 | Nb15 |
| Nb-on-Sr antisite | Sr1 −623.368; Sr2 −623.317; Sr3 −623.215; Sr4 −623.154 | Sr1 |
| Nb-on-Pt antisite | Pt1 −618.352; Pt2 −618.314; Pt3 −619.537; Pt4 −618.309; Pt5 −618.384; Pt6 −619.803; Pt7 −618.391; Pt8 −618.322; Pt9 −619.534; Pt10 −618.351; Pt11 −618.389; Pt12 −619.804 | Pt12 |
| Pt vacancy | Pt1 −608.251; Pt2 −608.134; Pt3 −607.186; Pt4 −608.227; Pt5 −608.227; Pt6 −607.508; Pt7 −608.231; Pt8 −608.139; Pt9 −607.187; Pt10 −608.206; Pt11 −608.228; Pt12 −607.506 | Pt1 |
| Pt-on-Sr antisite | Sr1 −621.154; Sr2 −621.182; Sr3 −621.387; Sr4 −621.408 | Sr4 |
| Pt-on-Nb antisite | Nb1 −613.756; Nb2 −613.019; Nb3 −613.365; Nb4 −613.746; Nb5 −613.899; Nb6 −613.743; Nb7 −612.905; Nb8 −613.373; Nb9 −613.878; Nb10 −613.830; Nb11 −613.912; Nb12 −613.013; Nb13 −612.934; Nb14 −613.742; Nb15 −613.843; Nb16 −613.901; Nb17 −612.905; Nb18 −612.943; Nb19 −613.841; Nb20 −613.823 | Nb11 |

Together these 108 relaxations took 1 min of wall time on 60 CPU cores.

## The defects, one by one

Each energy's error bar adds these in quadrature, in this order: its change with the second sampling of k, and the energy that the optimiser still expected to gain, or that of the last three steps where a large force was left. The sum goes up to the next 0.01 eV, unless it's within 0.003 eV of the one below, and is never under 0.01 eV. In VASP's lines F is the free energy and E0 the energy without smearing, which is the one used, and the count of steps starts again whenever the program did.

### The Sr vacancy, on site Sr4

#### Charge 0

VASP printed this energy after each step of the relaxation, in eV, and then these last iterations.

```
   1 F= -.23473323E+04 E0= -.23472041E+04  d E =-.256358E+00
   1 F= -.23473798E+04 E0= -.23472526E+04  d E =-.234738E+04
   2 F= -.23473868E+04 E0= -.23472595E+04  d E =-.234739E+04
   3 F= -.23473902E+04 E0= -.23472630E+04  d E =-.234739E+04
   4 F= -.23473921E+04 E0= -.23472648E+04  d E =-.234739E+04
   5 F= -.23473933E+04 E0= -.23472661E+04  d E =-.234739E+04
   1 F= -.23473932E+04 E0= -.23472659E+04  d E =-.254622E+00

       N       E                     dE             d eps       ncg     rms          rms(c)
...
DAV:   6    -0.234739198199E+04    0.73653E-02   -0.83224E-02 12352   0.102E+00    0.686E-01
DAV:   7    -0.234739300570E+04   -0.10237E-02   -0.17918E-02 13864   0.350E-01    0.459E-01
DAV:   8    -0.234739326589E+04   -0.26018E-03   -0.59501E-03 12912   0.251E-01    0.332E-01
DAV:   9    -0.234739345470E+04   -0.18882E-03   -0.44214E-03 12200   0.228E-01    0.175E-01
DAV:  10    -0.234739325647E+04    0.19823E-03   -0.22054E-03 10056   0.173E-01    0.127E-01
DAV:  11    -0.234739320192E+04    0.54557E-04   -0.50740E-04  6224   0.867E-02
   1 F= -.23473932E+04 E0= -.23472659E+04  d E =-.254622E+00

  free  energy   TOTEN  =     -2347.39320192 eV
  energy  without entropy=    -2347.13858038  energy(sigma->0) =    -2347.26589115
```

It started from PET-MAD's structure, slightly shaken. In 7 steps F fell by 0.06 eV, E0 ended at −2347.2659 eV, and the largest force ended at 0.038 eV/Å. The relaxation and the second sampling of k took 124 min of wall time on 16 CPU cores.

Its atoms are Sr 1 to 7, Nb 8 to 47 and Pt 48 to 71. These are the relaxed atoms nearest to the defect, and any others that moved far.

| Atom | From the defect (Å) | Offset x, y, z (Å) | Moved (Å) |
|---|---|---|---|
| Sr6 | 2.70 | −2.70 0.01 0.00 | 0.52 |
| Sr3 | 2.70 | 2.70 0.01 −0.01 | 0.52 |
| Sr2 | 3.04 | 0.01 −3.04 0.00 | 0.29 |
| Sr5 | 3.08 | 0.01 3.08 0.01 | 0.27 |
| Pt52 | 3.36 | 1.64 −1.74 2.36 | 0.10 |
| Pt58 | 3.37 | 1.64 1.75 2.37 | 0.10 |
| Pt60 | 3.39 | −1.64 1.78 −2.37 | 0.12 |
| Pt63 | 3.39 | 1.64 1.77 −2.38 | 0.12 |
| Pt61 | 3.40 | −1.65 −1.83 2.35 | 0.09 |
| Pt55 | 3.41 | −1.65 1.84 2.35 | 0.09 |
| Pt54 | 3.41 | −1.68 −1.76 −2.39 | 0.11 |
| Pt57 | 3.42 | 1.68 −1.76 −2.40 | 0.12 |
| Nb20 | 3.57 | −0.03 0.01 3.57 | 0.10 |
| Nb24 | 3.61 | 0.00 −0.01 −3.61 | 0.10 |

E_defect − E_perfect = −2347.2659 − (−2363.2475) = 15.982 eV.

With the second sampling of k the same atoms gave this.

```
   1 F= -.23473618E+04 E0= -.23472328E+04  d E =-.257882E+00
```

There the difference is −2347.2328 − (−2363.1817) = 15.949 eV, which is the one used, as that mesh is denser. The error bar is √(0.033² + 0.001²), which is rounded to 0.03 eV.

Against the pure elements, E_f = 15.949 + (−14.832) = 1.12 ± 0.03 eV. It becomes 1.12 + (−0.40) = 0.72 eV when fixed by the rival phases.

### The Sr-on-Nb antisite, on site Nb8

#### Charge 0

VASP printed this energy after each step of the relaxation, in eV, and then these last iterations.

```
   1 F= -.23518772E+04 E0= -.23517568E+04  d E =-.240750E+00
   1 F= -.23520258E+04 E0= -.23519062E+04  d E =-.235203E+04
   2 F= -.23520409E+04 E0= -.23519219E+04  d E =-.235204E+04
   3 F= -.23520468E+04 E0= -.23519284E+04  d E =-.235205E+04
   4 F= -.23520488E+04 E0= -.23519306E+04  d E =-.235205E+04
   1 F= -.23520498E+04 E0= -.23519318E+04  d E =-.236083E+00

       N       E                     dE             d eps       ncg     rms          rms(c)
...
DAV:   6    -0.235204756163E+04    0.74095E-02   -0.73801E-02 13224   0.963E-01    0.545E-01
DAV:   7    -0.235204930204E+04   -0.17404E-02   -0.13225E-02 13776   0.289E-01    0.361E-01
DAV:   8    -0.235204979846E+04   -0.49642E-03   -0.46935E-03 12712   0.243E-01    0.225E-01
DAV:   9    -0.235205008912E+04   -0.29066E-03   -0.40382E-03 12016   0.209E-01    0.138E-01
DAV:  10    -0.235204978383E+04    0.30529E-03   -0.19228E-03  9400   0.161E-01    0.800E-02
DAV:  11    -0.235204981061E+04   -0.26781E-04   -0.33315E-04  5848   0.655E-02
   1 F= -.23520498E+04 E0= -.23519318E+04  d E =-.236083E+00

  free  energy   TOTEN  =     -2352.04981061 eV
  energy  without entropy=    -2351.81372774  energy(sigma->0) =    -2351.93176918
```

It started from PET-MAD's structure, slightly shaken. In 6 steps F fell by 0.17 eV, E0 ended at −2351.9318 eV, and the largest force ended at 0.028 eV/Å. The relaxation and the second sampling of k took 108 min of wall time on 16 CPU cores.

Its atoms are Sr 1 to 9, Nb 10 to 48 and Pt 49 to 72. These are the relaxed atoms nearest to the defect, and any others that moved far.

| Atom | From the defect (Å) | Offset x, y, z (Å) | Moved (Å) |
|---|---|---|---|
| Sr5 (the defect's) | 0.00 | 0.00 0.00 0.00 | 0.32 |
| Pt53 | 2.87 | −1.69 1.87 −1.36 | 0.36 |
| Pt71 | 2.87 | −1.70 −1.87 −1.37 | 0.37 |
| Pt56 | 2.90 | 1.98 −1.72 −1.24 | 0.26 |
| Pt50 | 2.90 | 1.97 1.73 −1.24 | 0.26 |
| Pt72 | 3.11 | −1.47 −1.91 1.96 | 0.07 |
| Pt54 | 3.11 | −1.46 1.92 1.96 | 0.06 |
| Nb42 | 3.14 | 1.80 −1.70 1.92 | 0.07 |
| Nb13 | 3.14 | 1.80 1.71 1.92 | 0.07 |
| Nb12 | 3.17 | −3.16 0.00 0.24 | 0.14 |
| Nb46 | 3.31 | 0.18 −3.31 0.15 | 0.04 |
| Nb26 | 3.32 | 0.18 3.31 0.15 | 0.04 |
| Nb17 | 3.38 | 0.10 0.00 3.38 | 0.03 |
| Nb31 | 3.49 | 3.47 0.00 0.31 | 0.08 |

E_defect − E_perfect = −2351.9318 − (−2363.2475) = 11.316 eV.

With the second sampling of k the same atoms gave this.

```
   1 F= -.23519950E+04 E0= -.23518633E+04  d E =-.263369E+00
```

There the difference is −2351.8633 − (−2363.1817) = 11.318 eV, which is the one used, as that mesh is denser. The error bar is √(0.003² + 0.000²), which is rounded to 0.01 eV.

Against the pure elements, E_f = 11.318 − (−14.832) + (−24.534) = 1.62 ± 0.01 eV. It becomes 1.62 − (−0.40) + (−0.06) = 1.95 eV when fixed by the rival phases.

### The Sr-on-Pt antisite, on site Pt1

#### Charge 0

VASP printed this energy after each step of the relaxation, in eV, and then these last iterations.

```
   1 F= -.23233063E+04 E0= -.23231711E+04  d E =-.270246E+00
   1 F= -.23234202E+04 E0= -.23232871E+04  d E =-.232342E+04
   2 F= -.23234406E+04 E0= -.23233088E+04  d E =-.232344E+04
   3 F= -.23234430E+04 E0= -.23233115E+04  d E =-.232344E+04
   4 F= -.23234435E+04 E0= -.23233127E+04  d E =-.232344E+04
   5 F= -.23234449E+04 E0= -.23233141E+04  d E =-.232344E+04
   6 F= -.23229315E+04 E0= -.23228001E+04  d E =-.232293E+04
   7 F= -.23234438E+04 E0= -.23233128E+04  d E =-.232344E+04
   8 F= -.23234450E+04 E0= -.23233139E+04  d E =-.232345E+04
   9 F= -.23234151E+04 E0= -.23232836E+04  d E =-.232342E+04
  10 F= -.23234447E+04 E0= -.23233137E+04  d E =-.232344E+04
  11 F= -.23234428E+04 E0= -.23233121E+04  d E =-.232344E+04
  12 F= -.23234449E+04 E0= -.23233143E+04  d E =-.232344E+04
   1 F= -.23234449E+04 E0= -.23233142E+04  d E =-.261304E+00

       N       E                     dE             d eps       ncg     rms          rms(c)
DAV:   1    -0.232344612792E+04   -0.23234E+04   -0.74987E-03 13032   0.256E-01    0.205E-01
DAV:   2    -0.232344998776E+04   -0.38598E-02   -0.42760E-02 13248   0.651E-01    0.446E-01
DAV:   3    -0.232344510050E+04    0.48873E-02   -0.20417E-02 11944   0.478E-01    0.154E-01
DAV:   4    -0.232344485229E+04    0.24821E-03   -0.33939E-03  9264   0.176E-01    0.980E-02
DAV:   5    -0.232344485374E+04   -0.14487E-05   -0.59500E-04  6712   0.765E-02
   1 F= -.23234449E+04 E0= -.23233142E+04  d E =-.261304E+00

  free  energy   TOTEN  =     -2323.44485374 eV
  energy  without entropy=    -2323.18354969  energy(sigma->0) =    -2323.31420172
```

It started from PET-MAD's structure, slightly shaken. In 14 steps F fell by 0.14 eV, E0 ended at −2323.3142 eV, and the largest force ended at 0.022 eV/Å. The relaxation and the second sampling of k took 107 min of wall time on 16 CPU cores.

Its atoms are Sr 1 to 9, Nb 10 to 49 and Pt 50 to 72. These are the relaxed atoms nearest to the defect, and any others that moved far.

| Atom | From the defect (Å) | Offset x, y, z (Å) | Moved (Å) |
|---|---|---|---|
| Sr5 (the defect's) | 0.00 | 0.00 0.00 0.00 | 0.53 |
| Nb31 | 3.10 | −1.59 1.69 −2.06 | 0.12 |
| Nb21 | 3.12 | −1.58 −1.71 −2.07 | 0.11 |
| Nb16 | 3.12 | 1.71 1.72 −1.96 | 0.09 |
| Nb46 | 3.13 | 1.71 −1.74 −1.96 | 0.07 |
| Pt64 | 3.17 | −3.13 −0.02 −0.55 | 0.03 |
| Sr6 | 3.18 | −1.68 1.81 2.00 | 0.28 |
| Sr3 | 3.18 | −1.64 −1.85 1.99 | 0.27 |
| Sr2 | 3.22 | 1.82 1.79 1.96 | 0.25 |
| Sr9 | 3.23 | 1.79 −1.84 1.96 | 0.24 |
| Pt52 | 3.30 | 3.26 −0.02 −0.54 | 0.04 |
| Pt55 | 3.31 | 0.02 3.26 −0.57 | 0.07 |
| Pt67 | 3.33 | 0.02 −3.29 −0.56 | 0.07 |
| Nb10 | 3.56 | 0.13 −0.02 −3.56 | 0.06 |

E_defect − E_perfect = −2323.3142 − (−2363.2475) = 39.933 eV.

With the second sampling of k the same atoms gave this.

```
   1 F= -.23234485E+04 E0= -.23233230E+04  d E =-.250806E+00
```

There the difference is −2323.3230 − (−2363.1817) = 39.859 eV, which is the one used, as that mesh is denser. The error bar is √(0.075² + 0.001²), which is rounded to 0.08 eV.

Against the pure elements, E_f = 39.859 − (−14.832) + (−51.351) = 3.34 ± 0.08 eV. It becomes 3.34 − (−0.40) + (−1.05) = 2.69 eV when fixed by the rival phases.

### The Nb vacancy, on site Nb15

#### Charge 0

VASP printed this energy after each step of the relaxation, in eV, and then these last iterations.

```
   1 F= -.23361197E+04 E0= -.23359980E+04  d E =-.243404E+00
   1 F= -.23362998E+04 E0= -.23361823E+04  d E =-.233630E+04
   2 F= -.23363383E+04 E0= -.23362239E+04  d E =-.233634E+04
   3 F= -.23363534E+04 E0= -.23362412E+04  d E =-.233635E+04
   4 F= -.23363629E+04 E0= -.23362523E+04  d E =-.233636E+04
   5 F= -.23363655E+04 E0= -.23362551E+04  d E =-.233637E+04
   1 F= -.23363670E+04 E0= -.23362567E+04  d E =-.220465E+00

       N       E                     dE             d eps       ncg     rms          rms(c)
...
DAV:   5    -0.233636760367E+04    0.35423E-01   -0.20422E-01 13272   0.178E+00    0.752E-01
DAV:   6    -0.233636572412E+04    0.18796E-02   -0.58610E-02 13648   0.780E-01    0.447E-01
DAV:   7    -0.233636659047E+04   -0.86635E-03   -0.11769E-02 12128   0.356E-01    0.298E-01
DAV:   8    -0.233636687846E+04   -0.28799E-03   -0.35992E-03 11936   0.214E-01    0.181E-01
DAV:   9    -0.233636707097E+04   -0.19251E-03   -0.22581E-03  9600   0.172E-01    0.143E-01
DAV:  10    -0.233636696204E+04    0.10893E-03   -0.73214E-04  6792   0.117E-01
   1 F= -.23363670E+04 E0= -.23362567E+04  d E =-.220465E+00

  free  energy   TOTEN  =     -2336.36696204 eV
  energy  without entropy=    -2336.14649712  energy(sigma->0) =    -2336.25672958
```

It started from PET-MAD's structure, slightly shaken. In 7 steps F fell by 0.25 eV, E0 ended at −2336.2567 eV, and the largest force ended at 0.027 eV/Å. The relaxation and the second sampling of k took 69 min of wall time on 16 CPU cores.

Its atoms are Sr 1 to 8, Nb 9 to 47 and Pt 48 to 71. These are the relaxed atoms nearest to the defect, and any others that moved far.

| Atom | From the defect (Å) | Offset x, y, z (Å) | Moved (Å) |
|---|---|---|---|
| Pt53 | 2.68 | 1.63 −1.44 −1.56 | 0.09 |
| Pt59 | 2.68 | 1.63 1.44 −1.57 | 0.09 |
| Nb31 | 2.71 | −1.46 −1.65 −1.58 | 0.09 |
| Nb41 | 2.71 | −1.46 1.65 −1.58 | 0.08 |
| Pt68 | 2.78 | −1.50 1.74 1.56 | 0.14 |
| Pt62 | 2.78 | −1.50 −1.74 1.56 | 0.14 |
| Nb27 | 2.82 | 1.68 1.67 1.52 | 0.04 |
| Nb18 | 2.82 | 1.68 −1.67 1.52 | 0.04 |
| Nb46 | 2.98 | −2.98 0.00 0.00 | 0.06 |
| Nb19 | 3.04 | 0.06 0.00 3.04 | 0.04 |
| Nb21 | 3.32 | 0.04 0.00 −3.32 | 0.03 |
| Nb26 | 3.34 | 3.34 0.00 −0.05 | 0.07 |
| Nb32 | 3.37 | 0.18 3.36 −0.16 | 0.03 |
| Nb13 | 3.37 | 0.18 −3.36 −0.16 | 0.03 |

E_defect − E_perfect = −2336.2567 − (−2363.2475) = 26.991 eV.

With the second sampling of k the same atoms gave this.

```
   1 F= -.23362769E+04 E0= -.23361468E+04  d E =-.260292E+00
```

There the difference is −2336.1468 − (−2363.1817) = 27.035 eV, which is the one used, as that mesh is denser. The error bar is √(0.044² + 0.000²), which is rounded to 0.05 eV.

Against the pure elements, E_f = 27.035 + (−24.534) = 2.50 ± 0.05 eV. It becomes 2.50 + (−0.06) = 2.44 eV when fixed by the rival phases.

### The Nb-on-Sr antisite, on site Sr1

#### Charge 0

VASP printed this energy after each step of the relaxation, in eV, and then these last iterations.

```
   1 F= -.23711262E+04 E0= -.23709948E+04  d E =-.262912E+00
   1 F= -.23713004E+04 E0= -.23711690E+04  d E =-.237130E+04
   2 F= -.23713394E+04 E0= -.23712080E+04  d E =-.237134E+04
   3 F= -.23713516E+04 E0= -.23712204E+04  d E =-.237135E+04
   4 F= -.23713594E+04 E0= -.23712286E+04  d E =-.237136E+04
   5 F= -.23713618E+04 E0= -.23712310E+04  d E =-.237136E+04
   1 F= -.23713624E+04 E0= -.23712317E+04  d E =-.261506E+00

       N       E                     dE             d eps       ncg     rms          rms(c)
...
DAV:   4    -0.237137411920E+04    0.10131E-01   -0.22231E-01 13456   0.117E+00    0.841E-01
DAV:   5    -0.237136362683E+04    0.10492E-01   -0.78970E-02 13640   0.910E-01    0.415E-01
DAV:   6    -0.237136358308E+04    0.43752E-04   -0.30382E-02 13360   0.572E-01    0.392E-01
DAV:   7    -0.237136232213E+04    0.12610E-02   -0.10740E-02 13472   0.314E-01    0.181E-01
DAV:   8    -0.237136237853E+04   -0.56400E-04   -0.18447E-03  9944   0.157E-01    0.129E-01
DAV:   9    -0.237136243392E+04   -0.55389E-04   -0.41783E-04  5960   0.805E-02
   1 F= -.23713624E+04 E0= -.23712317E+04  d E =-.261506E+00

  free  energy   TOTEN  =     -2371.36243392 eV
  energy  without entropy=    -2371.10092746  energy(sigma->0) =    -2371.23168069
```

It started from PET-MAD's structure, slightly shaken. In 7 steps F fell by 0.24 eV, E0 ended at −2371.2317 eV, and the largest force ended at 0.032 eV/Å. The relaxation and the second sampling of k took 65 min of wall time on 16 CPU cores.

Its atoms are Sr 1 to 7, Nb 8 to 48 and Pt 49 to 72. These are the relaxed atoms nearest to the defect, and any others that moved far.

| Atom | From the defect (Å) | Offset x, y, z (Å) | Moved (Å) |
|---|---|---|---|
| Nb8 (the defect's) | 0.00 | 0.00 0.00 0.00 | 0.32 |
| Pt61 | 2.78 | 1.29 −1.46 −1.98 | 0.27 |
| Pt67 | 2.79 | 1.27 1.48 −2.00 | 0.24 |
| Pt56 | 2.95 | 1.07 −1.42 2.35 | 0.44 |
| Pt50 | 2.96 | 1.07 1.43 2.36 | 0.42 |
| Pt52 | 2.97 | −1.63 −1.48 −1.99 | 0.27 |
| Pt58 | 2.99 | −1.62 1.50 −2.01 | 0.24 |
| Sr5 | 3.13 | 3.12 0.00 0.29 | 0.08 |
| Sr1 | 3.27 | −3.26 0.00 0.29 | 0.13 |
| Sr2 | 3.35 | −0.27 3.34 0.24 | 0.09 |
| Sr6 | 3.36 | −0.26 −3.34 0.24 | 0.09 |
| Pt53 | 3.58 | −1.87 1.73 2.51 | 0.12 |
| Pt71 | 3.58 | −1.88 −1.74 2.51 | 0.12 |
| Nb10 | 3.71 | −0.18 0.00 −3.70 | 0.18 |

E_defect − E_perfect = −2371.2317 − (−2363.2475) = −7.984 eV.

With the second sampling of k the same atoms gave this.

```
   1 F= -.23713471E+04 E0= -.23712211E+04  d E =-.251966E+00
```

There the difference is −2371.2211 − (−2363.1817) = −8.039 eV, which is the one used, as that mesh is denser. The error bar is √(0.055² + 0.001²), which is rounded to 0.06 eV.

Against the pure elements, E_f = −8.039 + (−14.832) − (−24.534) = 1.66 ± 0.06 eV. It becomes 1.66 + (−0.40) − (−0.06) = 1.33 eV when fixed by the rival phases.

### The Nb-on-Pt antisite, on site Pt12

#### Charge 0

VASP printed this energy after each step of the relaxation, in eV, and then these last iterations.

```
   1 F= -.23354859E+04 E0= -.23353727E+04  d E =-.226453E+00
   1 F= -.23356188E+04 E0= -.23355071E+04  d E =-.233562E+04
   2 F= -.23356389E+04 E0= -.23355272E+04  d E =-.233564E+04
   3 F= -.23356479E+04 E0= -.23355365E+04  d E =-.233565E+04
   4 F= -.23356531E+04 E0= -.23355418E+04  d E =-.233565E+04
   5 F= -.23356561E+04 E0= -.23355447E+04  d E =-.233566E+04
   6 F= -.23356570E+04 E0= -.23355454E+04  d E =-.233566E+04
   1 F= -.23356568E+04 E0= -.23355452E+04  d E =-.223244E+00

       N       E                     dE             d eps       ncg     rms          rms(c)
...
DAV:   5    -0.233566075094E+04    0.22038E-01   -0.20531E-01 13008   0.168E+00    0.821E-01
DAV:   6    -0.233565564201E+04    0.51089E-02   -0.54114E-02 13520   0.796E-01    0.459E-01
DAV:   7    -0.233565642846E+04   -0.78644E-03   -0.12967E-02 13296   0.332E-01    0.335E-01
DAV:   8    -0.233565672444E+04   -0.29598E-03   -0.41943E-03 12544   0.220E-01    0.197E-01
DAV:   9    -0.233565692821E+04   -0.20376E-03   -0.24735E-03 11032   0.167E-01    0.109E-01
DAV:  10    -0.233565680615E+04    0.12206E-03   -0.83470E-04  7376   0.119E-01
   1 F= -.23356568E+04 E0= -.23355452E+04  d E =-.223244E+00

  free  energy   TOTEN  =     -2335.65680615 eV
  energy  without entropy=    -2335.43356243  energy(sigma->0) =    -2335.54518429
```

It started from PET-MAD's structure, slightly shaken. In 8 steps F fell by 0.17 eV, E0 ended at −2335.5452 eV, and the largest force ended at 0.030 eV/Å. The relaxation and the second sampling of k took 108 min of wall time on 16 CPU cores.

Its atoms are Sr 1 to 8, Nb 9 to 49 and Pt 50 to 72. These are the relaxed atoms nearest to the defect, and any others that moved far.

| Atom | From the defect (Å) | Offset x, y, z (Å) | Moved (Å) |
|---|---|---|---|
| Nb29 (the defect's) | 0.00 | 0.00 0.00 0.00 | 0.31 |
| Nb34 | 2.76 | −1.61 1.59 1.57 | 0.09 |
| Nb38 | 2.76 | 1.61 1.59 1.57 | 0.09 |
| Nb26 | 2.81 | 1.60 −1.63 −1.64 | 0.13 |
| Nb21 | 2.81 | −1.60 −1.63 −1.64 | 0.13 |
| Nb32 | 2.87 | −1.70 1.64 −1.63 | 0.15 |
| Nb37 | 2.87 | 1.70 1.64 −1.64 | 0.15 |
| Nb23 | 2.89 | −1.66 −1.70 1.64 | 0.06 |
| Nb27 | 2.89 | 1.66 −1.70 1.64 | 0.06 |
| Pt60 | 3.06 | 0.00 0.06 −3.06 | 0.14 |
| Pt55 | 3.18 | 0.00 −3.18 0.06 | 0.01 |
| Nb28 | 3.27 | 0.00 −0.04 3.27 | 0.04 |
| Nb43 | 3.28 | −3.27 −0.07 0.04 | 0.06 |
| Nb22 | 3.28 | 3.28 −0.07 0.04 | 0.06 |

E_defect − E_perfect = −2335.5452 − (−2363.2475) = 27.702 eV.

With the second sampling of k the same atoms gave this.

```
   1 F= -.23355619E+04 E0= -.23354302E+04  d E =-.263491E+00
```

There the difference is −2335.4302 − (−2363.1817) = 27.751 eV, which is the one used, as that mesh is denser. The error bar is √(0.049² + 0.001²), which is rounded to 0.05 eV.

Against the pure elements, E_f = 27.751 − (−24.534) + (−51.351) = 0.93 ± 0.05 eV. It becomes 0.93 − (−0.06) + (−1.05) = −0.05 eV when fixed by the rival phases.

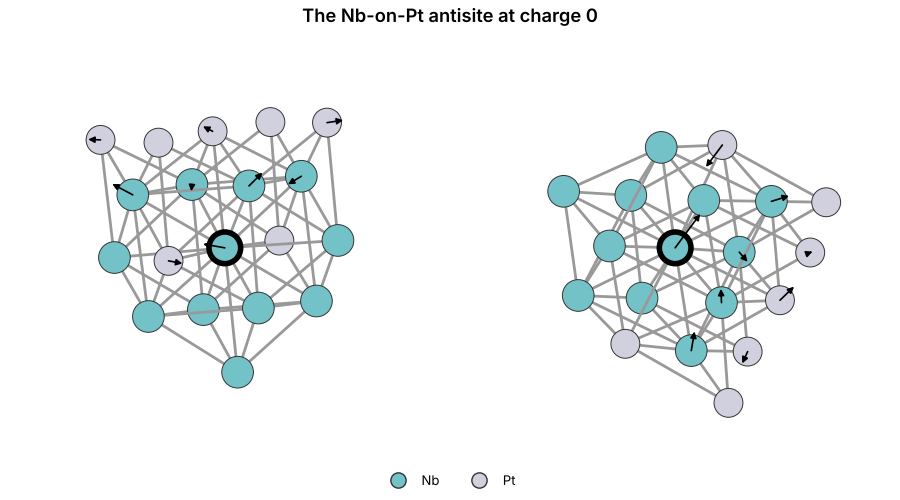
The relaxed atoms within 4.6 Å of the Nb-on-Pt antisite at charge 0, in two views. The defect's own atom has a thick black ring. An arrow starts at an atom's new place and shows the move that brought it there, 4 times enlarged, where that is over 0.1 Å.

### The Pt vacancy, on site Pt1

#### Charge 0

VASP printed this energy after each step of the relaxation, in eV, and then these last iterations.

```
   1 F= -.23096733E+04 E0= -.23095431E+04  d E =-.260348E+00
   1 F= -.23097445E+04 E0= -.23096160E+04  d E =-.230974E+04
   2 F= -.23097528E+04 E0= -.23096245E+04  d E =-.230975E+04
   3 F= -.23097543E+04 E0= -.23096262E+04  d E =-.230975E+04
   1 F= -.23097550E+04 E0= -.23096270E+04  d E =-.256078E+00

       N       E                     dE             d eps       ncg     rms          rms(c)
...
DAV:   4    -0.230974395704E+04   -0.15380E+00   -0.12441E+00 12640   0.225E+00    0.127E+00
DAV:   5    -0.230975490669E+04   -0.10950E-01   -0.16797E-01 11696   0.998E-01    0.565E-01
DAV:   6    -0.230975490086E+04    0.58262E-05   -0.26663E-02 14072   0.368E-01    0.363E-01
DAV:   7    -0.230975501594E+04   -0.11508E-03   -0.57723E-03 13256   0.203E-01    0.265E-01
DAV:   8    -0.230975497809E+04    0.37853E-04   -0.20029E-03  9216   0.137E-01    0.165E-01
DAV:   9    -0.230975501864E+04   -0.40548E-04   -0.80791E-04  6712   0.108E-01
   1 F= -.23097550E+04 E0= -.23096270E+04  d E =-.256078E+00

  free  energy   TOTEN  =     -2309.75501864 eV
  energy  without entropy=    -2309.49894050  energy(sigma->0) =    -2309.62697957
```

It started from PET-MAD's structure, slightly shaken. In 5 steps F fell by 0.08 eV, E0 ended at −2309.6270 eV, and the largest force ended at 0.020 eV/Å. The relaxation and the second sampling of k took 53 min of wall time on 16 CPU cores.

Its atoms are Sr 1 to 8, Nb 9 to 48 and Pt 49 to 71. These are the relaxed atoms nearest to the defect, and any others that moved far.

| Atom | From the defect (Å) | Offset x, y, z (Å) | Moved (Å) |
|---|---|---|---|
| Nb45 | 2.63 | 1.57 −1.64 −1.33 | 0.08 |
| Nb15 | 2.64 | 1.58 1.65 −1.32 | 0.08 |
| Nb20 | 2.64 | −1.57 −1.61 −1.38 | 0.09 |
| Nb30 | 2.65 | −1.58 1.62 −1.38 | 0.08 |
| Nb9 | 3.04 | 0.04 0.01 −3.04 | 0.06 |
| Pt63 | 3.25 | −3.25 0.00 0.00 | 0.05 |
| Pt51 | 3.25 | 3.25 0.00 0.00 | 0.02 |
| Sr3 | 3.29 | −1.62 −1.68 2.32 | 0.03 |
| Sr8 | 3.31 | 1.63 −1.69 2.33 | 0.02 |
| Sr5 | 3.31 | −1.64 1.70 2.32 | 0.03 |
| Sr2 | 3.32 | 1.65 1.70 2.32 | 0.03 |
| Pt66 | 3.34 | −0.03 −3.34 −0.02 | 0.01 |
| Pt54 | 3.36 | −0.03 3.35 −0.02 | 0.01 |
| Nb14 | 4.43 | 3.18 0.01 −3.09 | 0.01 |

E_defect − E_perfect = −2309.6270 − (−2363.2475) = 53.621 eV.

With the second sampling of k the same atoms gave this.

```
   1 F= -.23097375E+04 E0= -.23096087E+04  d E =-.257666E+00
```

There the difference is −2309.6087 − (−2363.1817) = 53.573 eV, which is the one used, as that mesh is denser. The error bar is √(0.048² + 0.000²), which is rounded to 0.05 eV.

Against the pure elements, E_f = 53.573 + (−51.351) = 2.22 ± 0.05 eV. It becomes 2.22 + (−1.05) = 1.17 eV when fixed by the rival phases.

### The Pt-on-Sr antisite, on site Sr4

#### Charge 0

VASP printed this energy after each step of the relaxation, in eV, and then these last iterations.

```
   1 F= -.23996447E+04 E0= -.23995226E+04  d E =-.244234E+00
   1 F= -.23997150E+04 E0= -.23995921E+04  d E =-.239972E+04
   2 F= -.23997241E+04 E0= -.23996004E+04  d E =-.239972E+04
   3 F= -.23997266E+04 E0= -.23996029E+04  d E =-.239973E+04
   4 F= -.23997281E+04 E0= -.23996044E+04  d E =-.239973E+04
   1 F= -.23997280E+04 E0= -.23996045E+04  d E =-.247085E+00

       N       E                     dE             d eps       ncg     rms          rms(c)
...
DAV:   6    -0.239972551663E+04    0.90387E-02   -0.78392E-02 12752   0.102E+00    0.572E-01
DAV:   7    -0.239972727668E+04   -0.17601E-02   -0.17005E-02 14192   0.362E-01    0.433E-01
DAV:   8    -0.239972793207E+04   -0.65539E-03   -0.51344E-03 12952   0.253E-01    0.271E-01
DAV:   9    -0.239972821460E+04   -0.28253E-03   -0.32412E-03 11680   0.191E-01    0.116E-01
DAV:  10    -0.239972802506E+04    0.18953E-03   -0.15915E-03  8640   0.156E-01    0.843E-02
DAV:  11    -0.239972804010E+04   -0.15040E-04   -0.29002E-04  5504   0.681E-02
   1 F= -.23997280E+04 E0= -.23996045E+04  d E =-.247085E+00

  free  energy   TOTEN  =     -2399.72804010 eV
  energy  without entropy=    -2399.48095479  energy(sigma->0) =    -2399.60449745
```

It started from PET-MAD's structure, slightly shaken. In 6 steps F fell by 0.08 eV, E0 ended at −2399.6045 eV, and the largest force ended at 0.037 eV/Å. The relaxation and the second sampling of k took 181 min of wall time on 16 CPU cores.

Its atoms are Sr 1 to 7, Nb 8 to 47 and Pt 48 to 72. These are the relaxed atoms nearest to the defect, and any others that moved far.

| Atom | From the defect (Å) | Offset x, y, z (Å) | Moved (Å) |
|---|---|---|---|
| Pt48 (the defect's) | 0.00 | 0.00 0.00 0.00 | 0.85 |
| Nb20 | 2.65 | 0.01 −0.01 2.65 | 0.17 |
| Pt56 | 2.87 | −1.67 1.81 1.49 | 0.11 |
| Pt59 | 2.88 | 1.72 1.75 1.51 | 0.16 |
| Pt62 | 2.89 | −1.65 −1.84 1.49 | 0.09 |
| Pt53 | 2.89 | 1.72 −1.78 1.50 | 0.14 |
| Sr6 | 3.04 | −2.91 −0.02 −0.86 | 0.29 |
| Sr3 | 3.06 | 2.93 −0.02 −0.87 | 0.30 |
| Sr2 | 3.16 | 0.03 −3.04 −0.86 | 0.32 |
| Sr5 | 3.16 | 0.03 3.05 −0.85 | 0.28 |
| Pt61 | 4.00 | −1.64 1.72 −3.22 | 0.08 |
| Pt64 | 4.01 | 1.67 1.70 −3.22 | 0.08 |
| Pt55 | 4.05 | −1.68 −1.76 −3.24 | 0.09 |
| Pt58 | 4.06 | 1.71 −1.75 −3.24 | 0.09 |

E_defect − E_perfect = −2399.6045 − (−2363.2475) = −36.357 eV.

With the second sampling of k the same atoms gave this.

```
   1 F= -.23996975E+04 E0= -.23995716E+04  d E =-.251741E+00
```

There the difference is −2399.5716 − (−2363.1817) = −36.390 eV, which is the one used, as that mesh is denser. The error bar is √(0.033² + 0.001²), which is rounded to 0.04 eV.

Against the pure elements, E_f = −36.390 + (−14.832) − (−51.351) = 0.13 ± 0.04 eV. It becomes 0.13 + (−0.40) − (−1.05) = 0.78 eV when fixed by the rival phases.

### The Pt-on-Nb antisite, on site Nb11

#### Charge 0

VASP printed this energy after each step of the relaxation, in eV, and then these last iterations.

```
   1 F= -.23904717E+04 E0= -.23903394E+04  d E =-.264523E+00
   1 F= -.23906057E+04 E0= -.23904756E+04  d E =-.239061E+04
   2 F= -.23906242E+04 E0= -.23904951E+04  d E =-.239062E+04
   3 F= -.23906276E+04 E0= -.23904988E+04  d E =-.239063E+04
   4 F= -.23906288E+04 E0= -.23905003E+04  d E =-.239063E+04
   1 F= -.23906290E+04 E0= -.23905005E+04  d E =-.257020E+00

       N       E                     dE             d eps       ncg     rms          rms(c)
...
DAV:   3    -0.239062221202E+04    0.25454E+00   -0.86602E-01 12944   0.330E+00    0.818E-01
DAV:   4    -0.239063349135E+04   -0.11279E-01   -0.17111E-01 12992   0.117E+00    0.697E-01
DAV:   5    -0.239062994722E+04    0.35441E-02   -0.47572E-02 13408   0.744E-01    0.415E-01
DAV:   6    -0.239062879326E+04    0.11540E-02   -0.12913E-02 13088   0.406E-01    0.246E-01
DAV:   7    -0.239062887745E+04   -0.84192E-04   -0.25776E-03 11480   0.168E-01    0.176E-01
DAV:   8    -0.239062898072E+04   -0.10328E-03   -0.54895E-04  6312   0.956E-02
   1 F= -.23906290E+04 E0= -.23905005E+04  d E =-.257020E+00

  free  energy   TOTEN  =     -2390.62898072 eV
  energy  without entropy=    -2390.37196027  energy(sigma->0) =    -2390.50047050
```

It started from PET-MAD's structure, slightly shaken. In 6 steps F fell by 0.16 eV, E0 ended at −2390.5005 eV, and the largest force ended at 0.030 eV/Å. The relaxation and the second sampling of k took 101 min of wall time on 16 CPU cores.

Its atoms are Sr 1 to 8, Nb 9 to 47 and Pt 48 to 72. These are the relaxed atoms nearest to the defect, and any others that moved far.

| Atom | From the defect (Å) | Offset x, y, z (Å) | Moved (Å) |
|---|---|---|---|
| Pt48 (the defect's) | 0.00 | 0.00 0.00 0.00 | 0.15 |
| Nb18 | 2.76 | 1.50 −1.70 −1.57 | 0.04 |
| Nb27 | 2.76 | 1.50 1.71 −1.57 | 0.04 |
| Nb24 | 2.84 | 1.44 1.67 1.79 | 0.04 |
| Nb15 | 2.84 | 1.45 −1.66 1.80 | 0.04 |
| Nb39 | 2.93 | −1.73 1.69 1.65 | 0.03 |
| Nb29 | 2.94 | −1.74 −1.68 1.67 | 0.03 |
| Nb22 | 2.98 | −0.22 0.00 −2.98 | 0.14 |
| Pt63 | 3.03 | −1.77 −1.88 −1.57 | 0.05 |
| Pt69 | 3.03 | −1.77 1.89 −1.57 | 0.04 |
| Nb23 | 3.11 | 3.11 0.00 −0.04 | 0.02 |
| Pt55 | 3.13 | −0.21 0.01 3.12 | 0.03 |
| Nb43 | 3.23 | −3.23 0.00 −0.05 | 0.09 |
| Nb9 | 3.30 | −0.09 −3.30 0.04 | 0.04 |

E_defect − E_perfect = −2390.5005 − (−2363.2475) = −27.253 eV.

With the second sampling of k the same atoms gave this.

```
   1 F= -.23905946E+04 E0= -.23904643E+04  d E =-.260564E+00
```

There the difference is −2390.4643 − (−2363.1817) = −27.283 eV, which is the one used, as that mesh is denser. The error bar is √(0.030² + 0.001²), which is rounded to 0.03 eV.

Against the pure elements, E_f = −27.283 + (−24.534) − (−51.351) = −0.47 ± 0.03 eV. It becomes −0.47 + (−0.06) − (−1.05) = 0.52 eV when fixed by the rival phases.

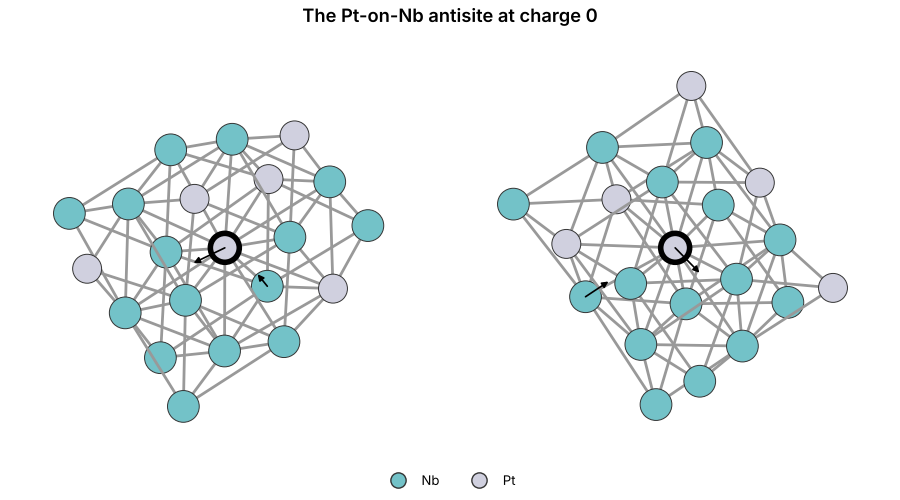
The relaxed atoms within 4.6 Å of the Pt-on-Nb antisite at charge 0, in two views. The defect's own atom has a thick black ring. An arrow starts at an atom's new place and shows the move that brought it there, 6 times enlarged, where that is over 0.1 Å.

## All the formation energies

| Defect | fixed by the rival phases (eV) | Error bar (eV) |
|---|---|---|
| Sr vacancy | 0.72 | 0.03 |
| Sr-on-Nb antisite | 1.95 | 0.01 |
| Sr-on-Pt antisite | 2.69 | 0.08 |
| Nb vacancy | 2.44 | 0.05 |
| Nb-on-Sr antisite | 1.33 | 0.06 |
| Nb-on-Pt antisite | −0.05 | 0.05 |
| Pt vacancy | 1.17 | 0.05 |
| Pt-on-Sr antisite | 0.78 | 0.04 |
| Pt-on-Nb antisite | 0.52 | 0.03 |

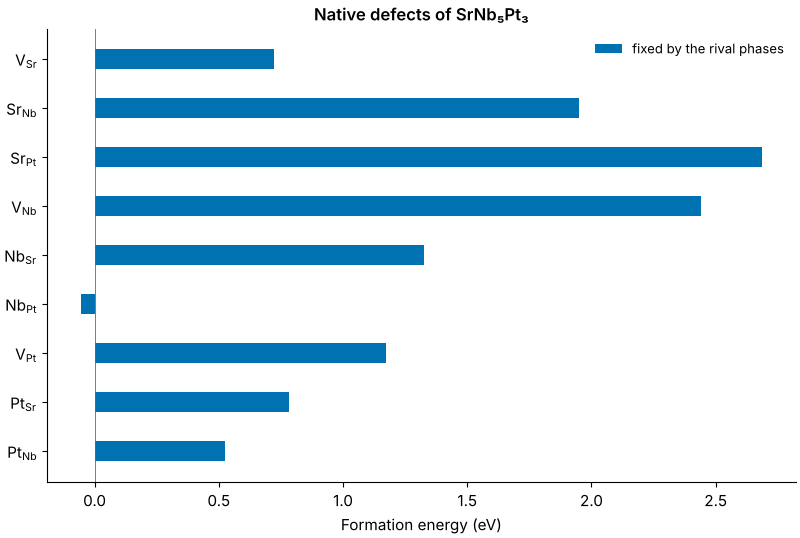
Each defect's formation energy at the chemical potentials that the rival phases calculated here fix. V is a vacancy. A pair of elements is an atom of the first on a site of the second.

## Disorder that keeps the composition

A set of defects that keeps the composition has an energy that depends on no chemical potential. Its members are far apart. In its error bar their changes with k add with their signs.

| Set | Defects | Their E_f against the pure elements (eV) | Sum (eV) | For each defect (eV) |
|---|---|---|---|---|
| Nb–Pt exchange | Nb-on-Pt antisite, Pt-on-Nb antisite | (0.93) + (−0.47) | 0.47 ± 0.02 | 0.23 |
| Sr–Nb exchange | Sr-on-Nb antisite, Nb-on-Sr antisite | (1.62) + (1.66) | 3.28 ± 0.06 | 1.64 |
| Sr–Pt exchange | Sr-on-Pt antisite, Pt-on-Sr antisite | (3.34) + (0.13) | 3.47 ± 0.11 | 1.73 |
| Schottky set | 5 × Nb vacancy, 3 × Pt vacancy, Sr vacancy | 5 × (2.50) + 3 × (2.22) + (1.12), with 9 atoms returned to the crystal at −0.428 each | 16.43 ± 0.05 | 1.83 |

## Limits

The supercell has 72 atoms, and no larger one was tried. Each kind was calculated on one site, from one start. Clusters and impurities are left out, so the cheapest defect is only that among defects of single atoms. The error bars cover the k-points, and the unfinished relaxation, and leave out the cell's size, the functional and any lower minimum that no start found.
